# Local structure and the atoms' vibrations: Ru5W3O20, polymorph F3

The nominal charges in Ru5W3O20 are Ru +5, W +5 and O -2.

The phonons here are calculated in the learned interatomic potential that was used for the structure search.

Total scattering and X-ray absorption fine structure see distances between atoms, blurred by vibration. Neighbours tend to move together, so the blur is less than their separate motions would give. For two atoms joined by the unit vector d, the mean square relative displacement is σ² = d·U₁·d + d·U₂·d − 2⟨(d·u₁)(d·u₂)⟩, where U is an atom's own mean square displacement and the last term is summed over all the phonons with their phases.

Polymorph F3's values are those of ordering F3-1 (C2, 28 atoms) alone. It stands for 99% of the weight at 300 K, which is its own and that of any other orderings that weren't calculated and are assigned to it. It is periodic, so disorder among the sites isn't included.

## Polymorph F3

The phonons are the learned potential's, from a supercell of 3528 atoms and a mesh of 12×6×8 wave vectors. Distances are those of its static structure, with no thermal expansion.

### Near contacts

Each row is a set of contacts that symmetry makes equal, in the first shell of its two elements. Two elements are listed if their shortest distance is within 1.25 times the larger of their nearest-neighbour distances. A shell ends at the widest gap in their distances that begins within 1.35 times the shortest. σ² is in Å². The last column is the share of the two atoms' separate motion at 300 K that their moving together removes.

| Pair | Length (Å) | In the primitive cell | σ² at 20 K | σ² at 100 K | σ² at 200 K | σ² at 300 K | σ² at 450 K | σ² at 600 K | Correlation |
| --- | --- | --- | --- | --- | --- | --- | --- | --- | --- |
| Ru–O | 1.814 | 2 | 0.0018 | 0.0018 | 0.0019 | 0.0020 | 0.0024 | 0.0029 | 67% |
| Ru–O | 1.830 | 2 | 0.0019 | 0.0019 | 0.0020 | 0.0022 | 0.0027 | 0.0032 | 63% |
| Ru–O | 1.843 | 2 | 0.0020 | 0.0020 | 0.0021 | 0.0024 | 0.0029 | 0.0035 | 59% |
| Ru–O | 1.864 | 2 | 0.0020 | 0.0020 | 0.0022 | 0.0024 | 0.0030 | 0.0036 | 60% |
| Ru–O | 1.920 | 2 | 0.0022 | 0.0022 | 0.0024 | 0.0027 | 0.0034 | 0.0042 | 55% |
| Ru–O | 1.945 | 2 | 0.0021 | 0.0022 | 0.0023 | 0.0027 | 0.0033 | 0.0041 | 53% |
| Ru–O | 1.964 | 2 | 0.0022 | 0.0023 | 0.0024 | 0.0028 | 0.0035 | 0.0043 | 55% |
| Ru–O | 1.967 | 2 | 0.0022 | 0.0022 | 0.0024 | 0.0027 | 0.0033 | 0.0041 | 53% |
| Ru–O | 1.981 | 2 | 0.0023 | 0.0023 | 0.0027 | 0.0032 | 0.0041 | 0.0051 | 50% |
| Ru–O | 1.992 | 2 | 0.0022 | 0.0022 | 0.0024 | 0.0027 | 0.0034 | 0.0041 | 54% |
| Ru–O | 1.992 | 2 | 0.0022 | 0.0023 | 0.0025 | 0.0029 | 0.0037 | 0.0046 | 50% |
| Ru–O | 2.007 | 2 | 0.0023 | 0.0023 | 0.0025 | 0.0030 | 0.0038 | 0.0047 | 54% |
| Ru–O | 2.009 | 2 | 0.0023 | 0.0023 | 0.0025 | 0.0029 | 0.0037 | 0.0045 | 48% |
| Ru–O | 2.015 | 2 | 0.0023 | 0.0024 | 0.0026 | 0.0030 | 0.0039 | 0.0048 | 51% |
| Ru–O | 2.059 | 2 | 0.0026 | 0.0026 | 0.0030 | 0.0036 | 0.0047 | 0.0059 | 46% |
| W–O | 1.770 | 2 | 0.0014 | 0.0014 | 0.0014 | 0.0015 | 0.0017 | 0.0020 | 77% |
| W–O | 1.775 | 2 | 0.0014 | 0.0015 | 0.0015 | 0.0016 | 0.0018 | 0.0020 | 77% |
| W–O | 1.810 | 2 | 0.0016 | 0.0017 | 0.0017 | 0.0019 | 0.0022 | 0.0026 | 69% |
| W–O | 1.875 | 2 | 0.0019 | 0.0020 | 0.0023 | 0.0027 | 0.0034 | 0.0042 | 59% |
| W–O | 1.902 | 2 | 0.0019 | 0.0021 | 0.0024 | 0.0028 | 0.0036 | 0.0045 | 58% |
| W–O | 1.968 | 2 | 0.0022 | 0.0023 | 0.0026 | 0.0031 | 0.0041 | 0.0051 | 46% |
| W–O | 1.997 | 2 | 0.0023 | 0.0025 | 0.0030 | 0.0036 | 0.0048 | 0.0061 | 45% |
| W–O | 2.142 | 2 | 0.0029 | 0.0032 | 0.0039 | 0.0050 | 0.0068 | 0.0087 | 30% |
| W–O | 2.169 | 2 | 0.0027 | 0.0029 | 0.0036 | 0.0045 | 0.0060 | 0.0077 | 33% |

Where a shell is narrow, a measurement sees its thermal σ² and the static variance of its lengths added together. By kind, and split at any gap of over 0.2 Å, these are:

| Pair | Contacts in the primitive cell | Mean length (Å) | Static variance (Å²) | Thermal σ² at 20 K (Å²) | At 300 K | Range of lengths (Å) | Range of σ² at 300 K |
| --- | --- | --- | --- | --- | --- | --- | --- |
| Ru–O | 30 | 1.947 | 0.0054 | 0.0022 | 0.0027 | 1.814 to 2.059 | 0.0020 to 0.0036 |
| W–O | 18 | 1.934 | 0.0195 | 0.0021 | 0.0030 | 1.770 to 2.169 | 0.0015 to 0.0050 |

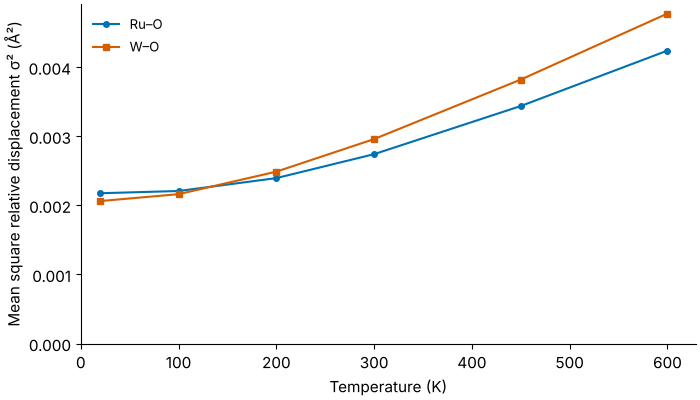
The mean σ² of each kind of near contact in F3. A stiff bond has a small value that rises slowly.

### Pair distribution

Every pair within 13.5 Å adds a Gaussian of variance σ² at its distance. With ρᵢⱼ(r) the pairs of two elements per Å and per atom, each counted from both of its atoms, ρ the atoms per Å³ and w an element's weight, G(r) = Σ wᵢ·wⱼ·ρᵢⱼ(r)/(⟨w⟩²·r) − 4πr·ρ. Here ρ = 1/10.853. For X-rays w is taken as the atomic number, and for neutrons it is the natural element's scattering length in pymatgen's table. At 300 K, in 1/Å²:

| r (Å) | X-rays | neutrons |
| --- | --- | --- |
| 1.20 | −1.39 | −1.39 |
| 1.30 | −1.51 | −1.51 |
| 1.40 | −1.62 | −1.62 |
| 1.50 | −1.74 | −1.74 |
| 1.60 | −1.85 | −1.85 |
| 1.70 | −1.48 | −1.62 |
| 1.80 | 2.37 | 2.08 |
| 1.90 | 2.25 | 2.80 |
| 2.00 | 2.72 | 4.10 |
| 2.10 | −0.81 | −0.75 |
| 2.20 | −1.74 | −2.02 |
| 2.30 | −2.56 | −2.59 |
| 2.40 | −2.76 | −2.64 |
| 2.50 | −2.68 | −1.41 |
| 2.60 | −2.33 | 1.72 |
| 2.70 | −2.00 | 4.66 |
| 2.80 | −2.26 | 3.56 |
| 2.90 | −2.75 | 0.74 |
| 3.00 | −2.37 | −0.81 |
| 3.10 | −2.23 | −2.26 |
| 3.20 | 0.06 | −2.27 |
| 3.30 | −1.20 | −1.23 |
| 3.40 | 2.96 | 0.63 |
| 3.50 | 9.07 | 2.36 |
| 3.60 | 11.90 | 1.69 |
| 3.70 | 7.10 | 0.36 |
| 3.80 | −1.72 | −0.80 |
| 3.90 | −3.02 | −1.70 |
| 4.00 | −3.02 | −1.74 |
| 4.10 | −2.50 | −1.70 |
| 4.20 | −1.27 | −1.29 |
| 4.30 | −2.01 | −1.32 |
| 4.40 | −1.62 | −0.53 |
| 4.50 | 0.82 | 1.41 |
| 4.60 | 5.88 | 3.20 |
| 4.70 | 3.78 | 3.02 |
| 4.80 | −0.43 | 1.53 |
| 4.90 | −2.90 | 0.37 |
| 5.00 | −3.90 | −0.42 |
| 5.10 | −2.10 | −0.16 |
| 5.20 | −2.59 | −0.29 |
| 5.30 | −2.22 | 0.81 |
| 5.40 | −0.72 | 1.07 |
| 5.50 | 0.87 | 0.16 |
| 5.60 | 1.66 | −0.84 |
| 5.70 | 5.78 | 0.31 |
| 5.80 | 2.81 | 0.31 |
| 5.90 | −2.22 | −1.45 |
| 6.00 | −3.86 | −3.06 |
| 6.10 | −2.52 | −3.81 |
| 6.20 | −0.73 | −3.42 |
| 6.30 | −0.55 | −1.67 |
| 6.40 | 0.33 | −0.28 |
| 6.50 | 0.10 | −0.19 |
| 6.60 | 0.90 | 1.35 |
| 6.70 | 0.34 | 2.23 |
| 6.80 | −2.01 | 1.97 |
| 6.90 | −2.61 | 2.55 |
| 7.00 | 0.05 | 3.46 |
| 7.10 | 5.17 | 2.92 |
| 7.20 | 3.99 | 1.66 |
| 7.30 | 0.80 | 0.24 |
| 7.40 | 1.32 | −0.64 |
| 7.50 | 1.63 | −0.74 |
| 7.60 | −0.29 | −1.32 |
| 7.70 | 2.60 | −0.99 |
| 7.80 | 2.22 | −0.03 |
| 7.90 | −1.27 | 0.11 |
| 8.00 | −3.37 | −1.51 |

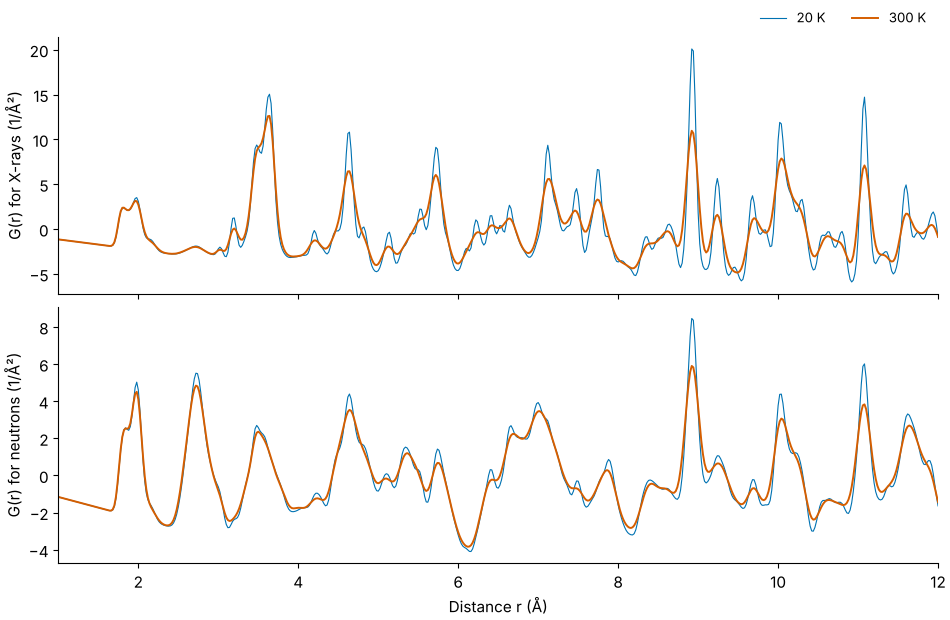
The reduced pair distribution function of F3 at 20 and 300 K, weighted for X-rays and for neutrons. The peaks' widths come from harmonic vibration alone, with no instrument's blur.

### Kinetic energies and isotopes

An atom's kinetic energy K is half of its share of every mode's energy, and its mean force constant is its mass times its mean square angular frequency. K exceeds the classical 3kT/2 by an amount that, when hot, goes as the force constant over the mass, so among one element's sites the stiffest draws the heavy isotopes most. Modes too soft to count elsewhere are given their classical energy here. For a nominal isotope one unit heavier than the element's mean mass m, whether or not it has one, ln β = (K/kT − 3/2)/(m + 1), to first order in the mass. For the first site below at 300 K that is (57.724/25.852 − 1.5)/(16.00 + 1) = 43.11×10⁻³. Between two phases at equilibrium the difference of their 1000 ln β is the vibrational part of the fractionation, per thousand. In the heaviest elements the nucleus's size matters more.

| Element | Atoms | Nearest neighbour (Å) | K at 20 K (meV) | K at 300 K | K at 600 K | Force constant (N/m) | 1000 ln β at 300 K | At 600 K |
| --- | --- | --- | --- | --- | --- | --- | --- | --- |
| O | 2 | 1.945 | 47.694 | 57.724 | 87.894 | 271 | 43.11 | 11.76 |
| O | 2 | 1.992 | 46.180 | 56.782 | 87.374 | 257 | 40.97 | 11.17 |
| O | 2 | 1.920 | 45.274 | 56.025 | 86.916 | 245 | 39.25 | 10.65 |
| O | 2 | 1.770 | 46.667 | 58.328 | 88.606 | 295 | 44.49 | 12.57 |
| O | 2 | 1.875 | 43.826 | 56.116 | 87.226 | 257 | 39.45 | 11.00 |
| O | 2 | 1.814 | 45.949 | 56.982 | 87.573 | 264 | 41.42 | 11.40 |
| O | 2 | 1.810 | 44.829 | 56.707 | 87.537 | 264 | 40.80 | 11.36 |
| O | 2 | 1.968 | 44.151 | 55.364 | 86.575 | 236 | 37.74 | 10.26 |
| O | 2 | 1.775 | 45.165 | 57.290 | 87.975 | 278 | 42.12 | 11.85 |
| O | 2 | 1.830 | 44.000 | 55.911 | 86.992 | 249 | 38.99 | 10.74 |
| Ru | 1 | 1.814 | 25.454 | 45.508 | 81.118 | 583 | 2.55 | 0.67 |
| Ru | 2 | 1.843 | 24.626 | 44.873 | 80.750 | 521 | 2.31 | 0.61 |
| Ru | 1 | 1.830 | 25.135 | 45.124 | 80.884 | 543 | 2.40 | 0.63 |
| Ru | 1 | 1.920 | 25.294 | 45.049 | 80.839 | 535 | 2.38 | 0.62 |
| W | 1 | 1.775 | 18.020 | 42.977 | 79.815 | 678 | 0.88 | 0.24 |
| W | 2 | 1.770 | 17.842 | 42.688 | 79.642 | 624 | 0.82 | 0.22 |

## Limits

The motion is harmonic, so the peaks are symmetric. These values have no error bar of their own. The potential has no spins, so magnetic order, its heat capacity and its coupling to the lattice are left out. No separate long-range electric term is added to the phonons, so the splitting of longitudinal from transverse optical modes is missing at Γ and rough near it.
